# Powder patterns and thermal motion: K2Ti3Al4SN8, polymorph F3

DFT here is VASP in r²SCAN+rVV10.

The nominal charges in K2Ti3Al4SN8 are K +1, Ti +4, Al +3, S -2 and N -3.

The phonons here are calculated in the learned interatomic potential that was used for the structure search.

A powder pattern is how a laboratory would recognise the phase. The lines' places follow from the cell by Bragg's law, λ = 2d sin θ, and their strengths from the structure factor F = Σ f·exp(−2π² g·U·g)·exp(2πi g·r), summed over the atoms. Here g is the reciprocal vector of length 1/d, r an atom's place, U its tensor of mean square displacements, and f its scattering strength. For X-rays f starts at the atomic number and falls with sin θ/λ, and for neutrons it's a fixed length, which doesn't grow with the atomic number. Both come from standard tables for neutral, natural atoms. The wavelength is set to λ = 1.5406 Å (copper Kα₁) throughout.

Polymorph F3 is an ensemble of orderings. Patterns were simulated for ordering F3-1 (P1, 36 atoms) and ordering F3-4 (P1, 36 atoms), which stand for 76% and 24% of its weight at 300 K, each for itself and for any uncalculated orderings that are assigned to it. The drawn pattern is their sum with those weights. Each is a periodic ordering, so disorder within a crystal isn't included.

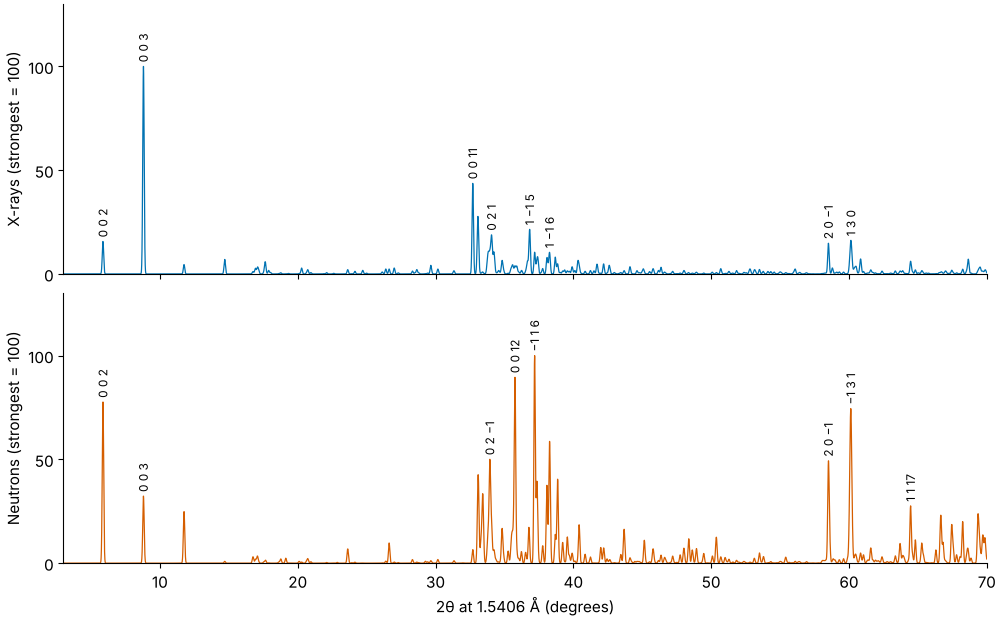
The calculated powder pattern of ordering F3-1 and ordering F3-4, added by their weights as separate crystallites, for X-rays (top) and neutrons (bottom). Lines are given a full width of 0.12°, and some strong peaks are labelled, in the conventional cell of ordering F3-1, by the reflection that adds the most at their top.

## Ordering F3-1

DFT's static cell, in P1, has a = 3.140, b = 5.267 and c = 29.989 Å, with α = 91.2°, β = 93.0° and γ = 90.1°. The thermal strain comes from the learned potential's phonons in twelve strained cells. To first order it is the elastic compliance times Σ E·γ/V, where E is a mode's energy with its zero-point part, γ its Grüneisen tensor and V the volume. At 300 K that gives 0.39%, 0.44% and 0.53% along a, b and c. The cell then has a = 3.152, b = 5.291 and c = 30.148 Å, with α = 91.3°, β = 93.0° and γ = 90.1°, which is 1.4% larger in volume. The fractional coordinates are left as DFT's.

### Thermal motion

An atom of mass m has U = Σ E·e·e*/(m·ω²), averaged over the mesh's wave vectors and summed over the branches, where E is a mode's energy with its zero-point part and e the atom's part of its eigenvector. These come from the learned potential's harmonic phonons, on a mesh of 20×12×2. A finite mesh misses a little of the longest waves' motion. At 300 K the distinct sites have the following, in Å², with B = 8π²U for the mean.

| Element and Wyckoff letter | x | y | z | Least U | Middle | Greatest | Mean U | B |
| --- | --- | --- | --- | --- | --- | --- | --- | --- |
| N a | 0.7092 | 0.4345 | 0.3870 | 0.0045 | 0.0049 | 0.0058 | 0.0051 | 0.40 |
| N a | 0.1731 | 0.2620 | 0.3133 | 0.0041 | 0.0060 | 0.0071 | 0.0057 | 0.45 |
| N a | 0.6325 | 0.0909 | 0.2393 | 0.0038 | 0.0044 | 0.0045 | 0.0042 | 0.33 |
| N a | 0.0905 | 0.2381 | 0.1560 | 0.0035 | 0.0035 | 0.0038 | 0.0036 | 0.29 |
| N a | 0.5486 | 0.0674 | 0.0724 | 0.0034 | 0.0035 | 0.0039 | 0.0036 | 0.29 |
| N a | 0.0078 | 0.2179 | 0.9895 | 0.0035 | 0.0036 | 0.0042 | 0.0038 | 0.30 |
| N a | 0.4666 | 0.0470 | 0.9073 | 0.0040 | 0.0042 | 0.0072 | 0.0051 | 0.40 |
| N a | 0.8364 | 0.9504 | 0.6460 | 0.0052 | 0.0056 | 0.0117 | 0.0075 | 0.59 |
| N a | 0.2098 | 0.9303 | 0.3880 | 0.0044 | 0.0049 | 0.0054 | 0.0049 | 0.39 |
| N a | 0.6729 | 0.7636 | 0.3129 | 0.0042 | 0.0061 | 0.0071 | 0.0058 | 0.46 |
| N a | 0.1321 | 0.5895 | 0.2392 | 0.0037 | 0.0043 | 0.0045 | 0.0042 | 0.33 |
| N a | 0.5905 | 0.7383 | 0.1560 | 0.0035 | 0.0035 | 0.0038 | 0.0036 | 0.28 |
| N a | 0.0487 | 0.5680 | 0.0725 | 0.0035 | 0.0035 | 0.0039 | 0.0036 | 0.29 |
| N a | 0.5076 | 0.7166 | 0.9890 | 0.0036 | 0.0036 | 0.0045 | 0.0039 | 0.31 |
| N a | 0.9647 | 0.5346 | 0.9032 | 0.0042 | 0.0043 | 0.0069 | 0.0051 | 0.41 |
| N a | 0.3362 | 0.4461 | 0.6455 | 0.0053 | 0.0055 | 0.0116 | 0.0075 | 0.59 |
| Al a | 0.6007 | 0.0781 | 0.1769 | 0.0032 | 0.0033 | 0.0037 | 0.0034 | 0.27 |
| Al a | 0.0593 | 0.2325 | 0.0934 | 0.0031 | 0.0031 | 0.0036 | 0.0033 | 0.26 |
| Al a | 0.5176 | 0.0590 | 0.0097 | 0.0032 | 0.0032 | 0.0038 | 0.0034 | 0.27 |
| Al a | 0.9763 | 0.2051 | 0.9264 | 0.0036 | 0.0036 | 0.0044 | 0.0039 | 0.31 |
| Al a | 0.8462 | 0.2922 | 0.6662 | 0.0051 | 0.0053 | 0.0080 | 0.0061 | 0.48 |
| Al a | 0.1006 | 0.5779 | 0.1768 | 0.0032 | 0.0033 | 0.0037 | 0.0034 | 0.27 |
| Al a | 0.5593 | 0.7334 | 0.0935 | 0.0031 | 0.0031 | 0.0036 | 0.0033 | 0.26 |
| Al a | 0.0178 | 0.5553 | 0.0100 | 0.0032 | 0.0033 | 0.0038 | 0.0034 | 0.27 |
| S a | 0.8845 | 0.3007 | 0.7431 | 0.0070 | 0.0126 | 0.0364 | 0.0187 | 1.47 |
| S a | 0.2877 | 0.7709 | 0.5470 | 0.0074 | 0.0086 | 0.0136 | 0.0099 | 0.78 |
| K a | 0.7945 | 0.2717 | 0.5606 | 0.0102 | 0.0116 | 0.0202 | 0.0140 | 1.11 |
| K a | 0.4271 | 0.3178 | 0.8283 | 0.0099 | 0.0164 | 0.0524 | 0.0263 | 2.07 |
| K a | 0.7443 | 0.7652 | 0.4584 | 0.0074 | 0.0114 | 0.0413 | 0.0200 | 1.58 |
| K a | 0.3772 | 0.7985 | 0.7282 | 0.0139 | 0.0157 | 0.0173 | 0.0156 | 1.24 |
| Ti a | 0.6957 | 0.0910 | 0.3605 | 0.0043 | 0.0050 | 0.0054 | 0.0049 | 0.39 |
| Ti a | 0.6379 | 0.4412 | 0.2716 | 0.0052 | 0.0063 | 0.0166 | 0.0094 | 0.74 |
| Ti a | 0.1952 | 0.5871 | 0.3588 | 0.0039 | 0.0050 | 0.0054 | 0.0048 | 0.38 |
| Ti a | 0.1374 | 0.9419 | 0.2724 | 0.0053 | 0.0063 | 0.0205 | 0.0107 | 0.84 |
| Ti a | 0.4745 | 0.7095 | 0.9227 | 0.0030 | 0.0031 | 0.0042 | 0.0035 | 0.27 |
| Ti a | 0.3254 | 0.7788 | 0.6240 | 0.0039 | 0.0047 | 0.0066 | 0.0051 | 0.40 |

| T (K) | Mean U of N | Mean U of Al | Mean U of S | Mean U of K | Mean U of Ti |
| --- | --- | --- | --- | --- | --- |
| 0 | 0.0026 | 0.0018 | 0.0030 | 0.0038 | 0.0017 |
| 100 | 0.0030 | 0.0021 | 0.0057 | 0.0072 | 0.0027 |
| 200 | 0.0038 | 0.0028 | 0.0098 | 0.0129 | 0.0045 |
| 300 | 0.0048 | 0.0038 | 0.0143 | 0.0190 | 0.0064 |
| 400 | 0.0060 | 0.0048 | 0.0188 | 0.0251 | 0.0083 |
| 600 | 0.0084 | 0.0068 | 0.0279 | 0.0375 | 0.0123 |
| 900 | 0.0122 | 0.0101 | 0.0417 | 0.0560 | 0.0184 |

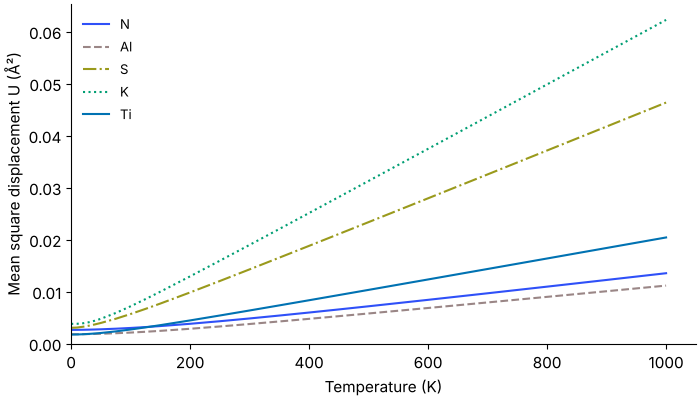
The harmonic mean square displacement along one direction in ordering F3-1, averaged over directions and over each element's atoms. What remains at 0 K is zero-point motion.

### The strongest X-ray line, worked through

For 0 0 3, d = 10.0330 Å, so 2θ = 8.81° and sin θ/λ = 0.0498 per Å. Each element's sum is over its atoms in the calculated cell of 36, and holds their phases and thermal factors.

| Element | f (electrons) | Sum, real part | Imaginary part |
| --- | --- | --- | --- |
| N | 6.78 | 4.317 | −1.761 |
| Al | 12.45 | 0.805 | 0.960 |
| S | 15.49 | −0.502 | 0.217 |
| K | 18.21 | −1.716 | 0.808 |
| Ti | 21.18 | 3.367 | −2.589 |

Adding f times each sum gives |F| = 80.4 electrons. The line's strength is |F|² times the number of equivalent reflections, 2, times the Lorentz and polarisation factor (1 + cos²2θ)/(sin²θ·cos θ) = 336.3. Neutrons have the same form without the factor 1 + cos²2θ.

### Lines

From 2θ = 3.1° to 70°, 191 distinct reflections reach 1% of the strongest for X-rays or for neutrons. These are the 150 strongest. Reflections that overlap are listed apart.

| h k l | d (Å) | 2θ (°) | Equivalents | X-ray F (electrons) | X-ray strength (strongest = 100) | Neutron F (fm) | Neutron strength (strongest = 100) |
| --- | --- | --- | --- | --- | --- | --- | --- |
| 0 0 2 | 15.0495 | 5.87 | 2 | 20.4 | 14.5 | 23.7 | 87.1 |
| 0 0 3 | 10.0330 | 8.81 | 2 | 80.4 | 100.0 | 23.9 | 39.4 |
| 0 0 4 | 7.5248 | 11.75 | 2 | 24.1 | 5.0 | 27.6 | 29.7 |
| 0 0 5 | 6.0198 | 14.70 | 2 | 34.7 | 6.6 | 3.8 | 0.4 |
| 0 1 0 | 5.2891 | 16.75 | 2 | 17.8 | 1.3 | 13.8 | 3.7 |
| 0 1 −1 | 5.2299 | 16.94 | 2 | 23.7 | 2.3 | 12.3 | 2.8 |
| 0 1 1 | 5.1890 | 17.07 | 2 | 30.8 | 3.8 | 16.5 | 5.1 |
| 0 1 −2 | 5.0263 | 17.63 | 2 | 37.2 | 5.2 | 2.7 | 0.1 |
| 0 0 6 | 5.0165 | 17.67 | 2 | 24.9 | 2.3 | 10.9 | 2.1 |
| 0 1 2 | 4.9544 | 17.89 | 2 | 24.6 | 2.2 | 3.6 | 0.2 |
| 0 1 −3 | 4.7239 | 18.77 | 2 | 15.0 | 0.7 | 14.3 | 3.2 |
| 0 1 3 | 4.6350 | 19.13 | 2 | 6.7 | 0.1 | 15.7 | 3.7 |
| 0 1 −4 | 4.3748 | 20.28 | 2 | 36.3 | 3.7 | 7.9 | 0.8 |
| 0 1 4 | 4.2810 | 20.73 | 2 | 30.9 | 2.6 | 15.7 | 3.1 |
| 0 0 8 | 3.7624 | 23.63 | 2 | 31.8 | 2.1 | 29.1 | 8.4 |
| 0 1 6 | 3.5986 | 24.72 | 2 | 34.8 | 2.3 | 3.2 | 0.1 |
| 0 1 −7 | 3.3747 | 26.39 | 2 | 43.8 | 3.1 | 13.6 | 1.5 |
| 0 0 9 | 3.3443 | 26.63 | 2 | 39.2 | 2.5 | 38.5 | 11.7 |
| 0 1 7 | 3.2995 | 27.00 | 2 | 49.1 | 3.7 | 10.4 | 0.8 |
| 0 0 10 | 3.0099 | 29.66 | 2 | 54.5 | 3.8 | 13.9 | 1.2 |
| 0 0 11 | 2.7363 | 32.70 | 2 | 206.5 | 44.0 | 33.6 | 6.0 |
| 1 −1 0 | 2.7080 | 33.05 | 2 | 111.3 | 12.5 | 46.2 | 11.2 |
| 1 1 −1 | 2.7051 | 33.09 | 2 | 114.8 | 13.3 | 46.8 | 11.4 |
| −1 1 1 | 2.7050 | 33.09 | 2 | 50.5 | 2.6 | 56.1 | 16.4 |
| 1 1 0 | 2.7024 | 33.12 | 2 | 49.6 | 2.5 | 57.7 | 17.4 |
| 1 −1 1 | 2.6892 | 33.29 | 2 | 8.7 | 0.1 | 37.1 | 7.1 |
| 1 1 −2 | 2.6863 | 33.33 | 2 | 12.4 | 0.2 | 35.6 | 6.5 |
| −1 1 2 | 2.6805 | 33.40 | 2 | 27.3 | 0.7 | 65.5 | 22.0 |
| 1 1 1 | 2.6782 | 33.43 | 2 | 22.8 | 0.5 | 66.0 | 22.3 |
| 1 −1 2 | 2.6501 | 33.80 | 2 | 72.7 | 5.1 | 43.1 | 9.3 |
| 1 1 −3 | 2.6471 | 33.84 | 2 | 73.5 | 5.2 | 42.1 | 8.9 |
| 0 2 0 | 2.6446 | 33.87 | 2 | 63.3 | 3.8 | 26.4 | 3.5 |
| 0 2 −1 | 2.6397 | 33.93 | 2 | 68.3 | 4.4 | 94.9 | 44.9 |
| −1 1 3 | 2.6363 | 33.98 | 2 | 66.5 | 4.2 | 49.9 | 12.4 |
| 1 1 2 | 2.6342 | 34.01 | 2 | 71.0 | 4.8 | 50.8 | 12.8 |
| 0 2 1 | 2.6291 | 34.07 | 2 | 138.6 | 18.1 | 45.1 | 10.0 |
| 0 2 −2 | 2.6149 | 34.26 | 2 | 97.8 | 8.9 | 36.5 | 6.5 |
| −1 1 4 | 2.5751 | 34.81 | 2 | 62.7 | 3.5 | 49.0 | 11.4 |
| 1 1 3 | 2.5733 | 34.84 | 2 | 63.2 | 3.6 | 49.5 | 11.6 |
| 0 2 −3 | 2.5719 | 34.86 | 2 | 42.2 | 1.6 | 27.2 | 3.5 |
| 0 2 3 | 2.5428 | 35.27 | 2 | 23.0 | 0.5 | 44.1 | 9.0 |
| 1 −1 4 | 2.5218 | 35.57 | 2 | 57.9 | 2.9 | 45.9 | 9.6 |
| 1 1 −5 | 2.5189 | 35.61 | 2 | 58.6 | 2.9 | 45.5 | 9.4 |
| 0 2 −4 | 2.5131 | 35.70 | 2 | 38.1 | 1.2 | 74.9 | 25.4 |
| 0 0 12 | 2.5083 | 35.77 | 2 | 61.1 | 3.2 | 148.7 | 100.0 |
| −1 1 5 | 2.5005 | 35.88 | 2 | 54.4 | 2.5 | 29.4 | 3.9 |
| 1 1 4 | 2.4990 | 35.91 | 2 | 53.4 | 2.4 | 29.9 | 4.0 |
| 0 2 4 | 2.4772 | 36.23 | 2 | 43.1 | 1.5 | 41.6 | 7.6 |
| 0 2 −5 | 2.4420 | 36.77 | 2 | 26.4 | 0.6 | 76.7 | 25.3 |
| 1 −1 5 | 2.4398 | 36.81 | 2 | 140.5 | 15.7 | 15.8 | 1.1 |
| 1 1 −6 | 2.4371 | 36.85 | 2 | 136.1 | 14.7 | 15.4 | 1.0 |
| −1 1 6 | 2.4163 | 37.18 | 2 | 96.1 | 7.2 | 136.9 | 78.9 |
| 1 1 5 | 2.4151 | 37.20 | 2 | 92.5 | 6.7 | 136.3 | 78.2 |
| 0 1 11 | 2.4078 | 37.32 | 2 | 55.3 | 2.4 | 11.7 | 0.6 |
| 0 2 5 | 2.4010 | 37.43 | 2 | 104.9 | 8.5 | 46.4 | 9.0 |
| 0 2 −6 | 2.3619 | 38.07 | 2 | 71.7 | 3.8 | 89.9 | 32.6 |
| 1 −1 6 | 2.3509 | 38.25 | 2 | 99.8 | 7.3 | 111.5 | 49.8 |
| 1 1 −7 | 2.3483 | 38.30 | 2 | 97.8 | 7.0 | 111.2 | 49.4 |
| −1 1 7 | 2.3261 | 38.68 | 2 | 87.2 | 5.4 | 52.9 | 11.0 |
| 1 1 6 | 2.3251 | 38.69 | 2 | 86.2 | 5.3 | 51.3 | 10.3 |
| 0 2 6 | 2.3175 | 38.83 | 2 | 60.8 | 2.6 | 57.6 | 12.9 |
| 0 0 13 | 2.3153 | 38.87 | 2 | 40.0 | 1.1 | 95.5 | 35.5 |
| 0 1 −12 | 2.2868 | 39.37 | 2 | 60.5 | 2.5 | 15.3 | 0.9 |
| 0 2 −7 | 2.2761 | 39.56 | 2 | 53.6 | 2.0 | 71.8 | 19.4 |
| 1 −1 7 | 2.2582 | 39.89 | 2 | 61.0 | 2.5 | 32.3 | 3.9 |
| 1 1 −8 | 2.2559 | 39.93 | 2 | 61.3 | 2.5 | 34.0 | 4.3 |
| 0 1 12 | 2.2464 | 40.11 | 2 | 57.3 | 2.2 | 20.7 | 1.6 |
| 1 0 9 | 2.2352 | 40.32 | 2 | 67.6 | 3.0 | 8.5 | 0.3 |
| 1 0 −10 | 2.2342 | 40.34 | 2 | 67.9 | 3.0 | 8.4 | 0.3 |
| 0 2 7 | 2.2298 | 40.42 | 2 | 72.6 | 3.4 | 88.5 | 28.4 |
| 0 2 −8 | 2.1874 | 41.24 | 2 | 58.8 | 2.1 | 36.3 | 4.6 |
| 1 −1 8 | 2.1645 | 41.70 | 2 | 73.8 | 3.3 | 4.8 | 0.1 |
| 1 1 −9 | 2.1623 | 41.74 | 2 | 76.4 | 3.5 | 3.0 | 0.0 |
| 0 0 14 | 2.1499 | 41.99 | 2 | 22.3 | 0.3 | 54.4 | 10.0 |
| 0 2 8 | 2.1405 | 42.18 | 2 | 83.8 | 4.1 | 41.6 | 5.8 |
| −1 1 9 | 2.1392 | 42.21 | 2 | 29.7 | 0.5 | 31.0 | 3.2 |
| 1 1 8 | 2.1386 | 42.22 | 2 | 28.3 | 0.5 | 29.6 | 2.9 |
| 1 −1 9 | 2.0716 | 43.66 | 2 | 45.2 | 1.1 | 66.0 | 13.8 |
| 1 1 −10 | 2.0696 | 43.70 | 2 | 46.8 | 1.2 | 66.6 | 14.0 |
| 0 2 9 | 2.0515 | 44.11 | 2 | 92.5 | 4.6 | 35.4 | 3.9 |
| 0 2 −10 | 2.0097 | 45.07 | 2 | 71.5 | 2.6 | 1.5 | 0.0 |
| 0 0 15 | 2.0066 | 45.15 | 2 | 24.2 | 0.3 | 63.3 | 12.0 |
| 1 −1 10 | 1.9811 | 45.76 | 2 | 57.8 | 1.6 | 44.3 | 5.7 |
| 1 1 −11 | 1.9792 | 45.81 | 2 | 61.4 | 1.8 | 42.6 | 5.3 |
| −1 1 11 | 1.9571 | 46.36 | 2 | 63.5 | 1.9 | 31.3 | 2.8 |
| 1 1 10 | 1.9568 | 46.36 | 2 | 66.7 | 2.1 | 32.1 | 2.9 |
| 0 2 −11 | 1.9239 | 47.21 | 2 | 59.4 | 1.6 | 43.4 | 5.2 |
| 1 −1 11 | 1.8939 | 48.00 | 2 | 49.4 | 1.1 | 48.2 | 6.2 |
| 1 1 −12 | 1.8923 | 48.04 | 2 | 52.8 | 1.2 | 47.1 | 5.9 |
| 0 2 11 | 1.8801 | 48.37 | 2 | 24.9 | 0.3 | 78.6 | 16.4 |
| −1 1 12 | 1.8710 | 48.62 | 2 | 25.4 | 0.3 | 41.8 | 4.6 |
| 1 1 11 | 1.8708 | 48.63 | 2 | 21.6 | 0.2 | 42.8 | 4.8 |
| 0 2 −12 | 1.8412 | 49.46 | 2 | 36.7 | 0.6 | 52.1 | 6.9 |
| 1 −1 12 | 1.8108 | 50.35 | 2 | 33.0 | 0.4 | 65.5 | 10.6 |
| 1 1 −13 | 1.8093 | 50.40 | 2 | 37.4 | 0.6 | 65.7 | 10.7 |
| 0 2 12 | 1.7993 | 50.69 | 2 | 92.0 | 3.3 | 43.3 | 4.6 |
| −1 1 13 | 1.7890 | 51.01 | 2 | 20.0 | 0.2 | 28.8 | 2.0 |
| 1 1 12 | 1.7889 | 51.01 | 2 | 21.7 | 0.2 | 29.4 | 2.1 |
| 0 2 −13 | 1.7622 | 51.84 | 2 | 73.1 | 2.0 | 28.2 | 1.9 |
| 0 2 13 | 1.7225 | 53.13 | 2 | 64.9 | 1.5 | 39.1 | 3.5 |
| −1 1 14 | 1.7114 | 53.50 | 2 | 62.2 | 1.3 | 41.4 | 3.9 |
| 1 1 13 | 1.7113 | 53.50 | 2 | 65.8 | 1.5 | 40.6 | 3.7 |
| 1 −1 14 | 1.6575 | 55.39 | 2 | 40.7 | 0.5 | 33.3 | 2.4 |
| 1 1 −15 | 1.6563 | 55.43 | 2 | 36.7 | 0.4 | 34.0 | 2.5 |
| 2 0 −1 | 1.5762 | 58.51 | 2 | 230.6 | 14.9 | 170.2 | 56.4 |
| 2 0 0 | 1.5740 | 58.60 | 2 | 26.1 | 0.2 | 52.0 | 5.3 |
| 2 0 −2 | 1.5740 | 58.60 | 2 | 26.9 | 0.2 | 55.7 | 6.0 |
| 0 2 −16 | 1.5499 | 59.60 | 2 | 65.3 | 1.1 | 41.5 | 3.3 |
| 1 −3 0 | 1.5398 | 60.04 | 2 | 120.6 | 3.9 | 116.9 | 25.6 |
| 1 3 −1 | 1.5383 | 60.10 | 2 | 120.7 | 3.8 | 117.0 | 25.6 |
| −1 3 1 | 1.5382 | 60.10 | 2 | 129.9 | 4.5 | 115.1 | 24.8 |
| 1 −3 1 | 1.5374 | 60.14 | 2 | 114.8 | 3.5 | 89.3 | 14.9 |
| 1 3 0 | 1.5367 | 60.17 | 2 | 132.1 | 4.6 | 113.4 | 24.0 |
| 1 3 −2 | 1.5358 | 60.21 | 2 | 115.4 | 3.5 | 91.1 | 15.5 |
| 1 −3 2 | 1.5310 | 60.42 | 2 | 66.8 | 1.2 | 42.5 | 3.3 |
| 1 3 −3 | 1.5294 | 60.48 | 2 | 68.7 | 1.2 | 40.9 | 3.1 |
| 1 −1 16 | 1.5218 | 60.82 | 2 | 140.4 | 5.1 | 43.3 | 3.4 |
| 1 1 −17 | 1.5207 | 60.87 | 2 | 137.7 | 4.9 | 44.2 | 3.6 |
| 0 2 16 | 1.5165 | 61.05 | 2 | 77.8 | 1.5 | 56.9 | 5.9 |
| 0 0 20 | 1.5050 | 61.57 | 2 | 49.8 | 0.6 | 43.4 | 3.4 |
| 1 1 16 | 1.5047 | 61.58 | 2 | 50.5 | 0.6 | 41.6 | 3.1 |
| −1 1 17 | 1.5047 | 61.59 | 2 | 52.5 | 0.7 | 41.9 | 3.2 |
| 0 2 −17 | 1.4872 | 62.39 | 2 | 80.0 | 1.6 | 47.7 | 4.0 |
| 1 −1 17 | 1.4601 | 63.68 | 2 | 63.5 | 0.9 | 67.8 | 7.9 |
| 1 1 −18 | 1.4592 | 63.73 | 2 | 61.8 | 0.9 | 69.2 | 8.2 |
| 0 2 17 | 1.4558 | 63.89 | 2 | 92.2 | 2.0 | 51.2 | 4.5 |
| 1 1 17 | 1.4442 | 64.47 | 2 | 130.2 | 3.8 | 112.3 | 21.3 |
| −1 1 18 | 1.4441 | 64.47 | 2 | 131.7 | 3.9 | 110.7 | 20.7 |
| 0 2 −18 | 1.4283 | 65.28 | 2 | 80.8 | 1.4 | 91.4 | 13.8 |
| 2 0 8 | 1.4260 | 65.39 | 2 | 27.0 | 0.2 | 37.0 | 2.3 |
| 2 0 −10 | 1.4255 | 65.42 | 2 | 22.0 | 0.1 | 35.1 | 2.0 |
| 1 −1 18 | 1.4024 | 66.64 | 2 | 29.3 | 0.2 | 109.9 | 19.5 |
| 1 1 −19 | 1.4015 | 66.68 | 2 | 28.4 | 0.2 | 108.9 | 19.1 |
| 0 2 18 | 1.3989 | 66.82 | 2 | 29.0 | 0.2 | 94.9 | 14.4 |
| 1 1 18 | 1.3875 | 67.45 | 2 | 71.7 | 1.1 | 92.7 | 13.6 |
| −1 1 19 | 1.3874 | 67.45 | 2 | 72.6 | 1.1 | 93.0 | 13.7 |
| −1 3 10 | 1.3737 | 68.21 | 2 | 49.7 | 0.5 | 63.0 | 6.2 |
| 0 2 −19 | 1.3730 | 68.25 | 2 | 102.6 | 2.1 | 113.6 | 20.1 |
| 1 3 9 | 1.3729 | 68.26 | 2 | 49.4 | 0.5 | 63.0 | 6.2 |
| 1 −3 10 | 1.3679 | 68.54 | 2 | 46.0 | 0.4 | 56.9 | 5.0 |
| 1 3 −11 | 1.3666 | 68.62 | 2 | 48.7 | 0.5 | 56.8 | 5.0 |
| 2 0 10 | 1.3660 | 68.65 | 2 | 134.1 | 3.6 | 31.9 | 1.6 |
| 2 0 −12 | 1.3655 | 68.68 | 2 | 135.8 | 3.7 | 34.4 | 1.8 |
| 2 −2 0 | 1.3540 | 69.35 | 2 | 47.7 | 0.4 | 92.6 | 13.1 |
| 2 2 −2 | 1.3526 | 69.43 | 2 | 43.7 | 0.4 | 89.9 | 12.3 |
| −2 2 2 | 1.3525 | 69.44 | 2 | 92.7 | 1.7 | 41.9 | 2.7 |
| 2 2 0 | 1.3512 | 69.51 | 2 | 88.3 | 1.5 | 44.6 | 3.0 |
| 1 −1 19 | 1.3482 | 69.69 | 2 | 51.8 | 0.5 | 84.5 | 10.8 |
| 1 1 −20 | 1.3474 | 69.73 | 2 | 53.9 | 0.6 | 83.9 | 10.7 |
| 0 2 19 | 1.3454 | 69.86 | 2 | 74.0 | 1.0 | 98.7 | 14.7 |

## Ordering F3-4

DFT's static cell, in P1, has a = 3.140, b = 5.264 and c = 30.028 Å, with α = 92.3°, β = 93.0° and γ = 90.0°. The thermal strain comes from the learned potential's phonons in twelve strained cells. To first order it is the elastic compliance times Σ E·γ/V, where E is a mode's energy with its zero-point part, γ its Grüneisen tensor and V the volume. At 300 K that gives 0.43%, 0.39% and 0.47% along a, b and c. The cell then has a = 3.154, b = 5.285 and c = 30.170 Å, with α = 92.5°, β = 93.0° and γ = 90.0°, which is 1.3% larger in volume. The fractional coordinates are left as DFT's.

### Thermal motion

An atom of mass m has U = Σ E·e·e*/(m·ω²), averaged over the mesh's wave vectors and summed over the branches, where E is a mode's energy with its zero-point part and e the atom's part of its eigenvector. These come from the learned potential's harmonic phonons, on a mesh of 20×12×2. A finite mesh misses a little of the longest waves' motion. At 300 K the distinct sites have the following, in Å², with B = 8π²U for the mean.

| Element and Wyckoff letter | x | y | z | Least U | Middle | Greatest | Mean U | B |
| --- | --- | --- | --- | --- | --- | --- | --- | --- |
| N a | 0.3198 | 0.5508 | 0.6129 | 0.0042 | 0.0045 | 0.0055 | 0.0047 | 0.37 |
| N a | 0.8563 | 0.7309 | 0.6866 | 0.0038 | 0.0053 | 0.0065 | 0.0052 | 0.41 |
| N a | 0.3941 | 0.9099 | 0.7605 | 0.0036 | 0.0043 | 0.0044 | 0.0041 | 0.32 |
| N a | 0.9358 | 0.7717 | 0.8438 | 0.0035 | 0.0035 | 0.0037 | 0.0036 | 0.28 |
| N a | 0.4774 | 0.9512 | 0.9272 | 0.0034 | 0.0035 | 0.0038 | 0.0036 | 0.28 |
| N a | 0.0186 | 0.8104 | 0.0098 | 0.0036 | 0.0036 | 0.0043 | 0.0039 | 0.30 |
| N a | 0.5612 | 0.9964 | 0.0955 | 0.0042 | 0.0043 | 0.0073 | 0.0053 | 0.42 |
| N a | 0.1869 | 0.0243 | 0.3557 | 0.0054 | 0.0059 | 0.0115 | 0.0076 | 0.60 |
| N a | 0.8192 | 0.0548 | 0.6119 | 0.0043 | 0.0044 | 0.0051 | 0.0046 | 0.36 |
| N a | 0.3574 | 0.2293 | 0.6869 | 0.0040 | 0.0052 | 0.0063 | 0.0052 | 0.41 |
| N a | 0.8940 | 0.4112 | 0.7606 | 0.0036 | 0.0042 | 0.0044 | 0.0041 | 0.32 |
| N a | 0.4357 | 0.2718 | 0.8437 | 0.0035 | 0.0035 | 0.0037 | 0.0036 | 0.28 |
| N a | 0.9775 | 0.4505 | 0.9274 | 0.0034 | 0.0035 | 0.0038 | 0.0036 | 0.28 |
| N a | 0.5192 | 0.3100 | 0.0112 | 0.0035 | 0.0036 | 0.0042 | 0.0038 | 0.30 |
| N a | 0.0605 | 0.4943 | 0.0941 | 0.0039 | 0.0042 | 0.0066 | 0.0049 | 0.39 |
| N a | 0.6872 | 0.5194 | 0.3565 | 0.0053 | 0.0059 | 0.0117 | 0.0076 | 0.60 |
| Al a | 0.4253 | 0.9296 | 0.8229 | 0.0032 | 0.0032 | 0.0036 | 0.0033 | 0.26 |
| Al a | 0.9670 | 0.7831 | 0.9064 | 0.0031 | 0.0031 | 0.0035 | 0.0032 | 0.26 |
| Al a | 0.5085 | 0.9712 | 0.9895 | 0.0032 | 0.0032 | 0.0037 | 0.0034 | 0.27 |
| Al a | 0.9253 | 0.4298 | 0.8230 | 0.0032 | 0.0032 | 0.0036 | 0.0033 | 0.26 |
| Al a | 0.4669 | 0.2839 | 0.9063 | 0.0031 | 0.0031 | 0.0035 | 0.0032 | 0.25 |
| Al a | 0.0088 | 0.4648 | 0.9902 | 0.0032 | 0.0032 | 0.0037 | 0.0034 | 0.27 |
| Al a | 0.5510 | 0.3276 | 0.0750 | 0.0035 | 0.0036 | 0.0047 | 0.0039 | 0.31 |
| Al a | 0.6977 | 0.1845 | 0.3774 | 0.0050 | 0.0061 | 0.0087 | 0.0066 | 0.52 |
| S a | 0.1382 | 0.6646 | 0.2573 | 0.0072 | 0.0088 | 0.0155 | 0.0105 | 0.83 |
| S a | 0.7362 | 0.2020 | 0.4533 | 0.0070 | 0.0118 | 0.0418 | 0.0202 | 1.60 |
| K a | 0.2298 | 0.6996 | 0.4411 | 0.0129 | 0.0207 | 0.0220 | 0.0185 | 1.46 |
| K a | 0.5973 | 0.6449 | 0.1719 | 0.0085 | 0.0114 | 0.0980 | 0.0393 | 3.10 |
| K a | 0.2826 | 0.2130 | 0.5416 | 0.0083 | 0.0132 | 0.0407 | 0.0207 | 1.64 |
| K a | 0.6456 | 0.1693 | 0.2732 | 0.0108 | 0.0115 | 0.0182 | 0.0135 | 1.07 |
| Ti a | 0.3334 | 0.8974 | 0.6394 | 0.0043 | 0.0046 | 0.0053 | 0.0047 | 0.37 |
| Ti a | 0.3784 | 0.5558 | 0.7283 | 0.0052 | 0.0060 | 0.0102 | 0.0071 | 0.56 |
| Ti a | 0.0512 | 0.8273 | 0.0754 | 0.0030 | 0.0032 | 0.0039 | 0.0034 | 0.26 |
| Ti a | 0.1765 | 0.6839 | 0.3350 | 0.0039 | 0.0051 | 0.0069 | 0.0053 | 0.42 |
| Ti a | 0.8337 | 0.4014 | 0.6411 | 0.0040 | 0.0045 | 0.0054 | 0.0046 | 0.36 |
| Ti a | 0.8767 | 0.0551 | 0.7275 | 0.0052 | 0.0060 | 0.0120 | 0.0077 | 0.61 |

| T (K) | Mean U of N | Mean U of Al | Mean U of S | Mean U of K | Mean U of Ti |
| --- | --- | --- | --- | --- | --- |
| 0 | 0.0026 | 0.0018 | 0.0030 | 0.0038 | 0.0017 |
| 100 | 0.0030 | 0.0021 | 0.0060 | 0.0085 | 0.0024 |
| 200 | 0.0037 | 0.0029 | 0.0106 | 0.0156 | 0.0039 |
| 300 | 0.0047 | 0.0038 | 0.0154 | 0.0230 | 0.0055 |
| 400 | 0.0058 | 0.0048 | 0.0202 | 0.0305 | 0.0071 |
| 600 | 0.0081 | 0.0069 | 0.0301 | 0.0455 | 0.0105 |
| 900 | 0.0118 | 0.0102 | 0.0450 | 0.0682 | 0.0157 |

### The strongest X-ray line, worked through

For 0 0 3, d = 10.0332 Å, so 2θ = 8.81° and sin θ/λ = 0.0498 per Å. Each element's sum is over its atoms in the calculated cell of 36, and holds their phases and thermal factors.

| Element | f (electrons) | Sum, real part | Imaginary part |
| --- | --- | --- | --- |
| N | 6.78 | 4.285 | 1.816 |
| Al | 12.45 | 0.445 | −0.227 |
| S | 15.49 | −0.499 | −0.219 |
| K | 18.21 | −1.720 | −0.814 |
| Ti | 21.18 | 3.711 | 1.893 |

Adding f times each sum gives |F| = 80.5 electrons. The line's strength is |F|² times the number of equivalent reflections, 2, times the Lorentz and polarisation factor (1 + cos²2θ)/(sin²θ·cos θ) = 336.3. Neutrons have the same form without the factor 1 + cos²2θ.

### Lines

From 2θ = 3.1° to 70°, 190 distinct reflections reach 1% of the strongest for X-rays or for neutrons. These are the 150 strongest. Reflections that overlap are listed apart.

| h k l | d (Å) | 2θ (°) | Equivalents | X-ray F (electrons) | X-ray strength (strongest = 100) | Neutron F (fm) | Neutron strength (strongest = 100) |
| --- | --- | --- | --- | --- | --- | --- | --- |
| 0 0 2 | 15.0498 | 5.87 | 2 | 23.5 | 19.3 | 26.0 | 100.0 |
| 0 0 3 | 10.0332 | 8.81 | 2 | 80.5 | 100.0 | 22.0 | 31.8 |
| 0 0 4 | 7.5249 | 11.75 | 2 | 18.8 | 3.0 | 26.6 | 26.2 |
| 0 0 5 | 6.0199 | 14.70 | 2 | 38.7 | 8.2 | 11.2 | 3.0 |
| 0 1 0 | 5.2799 | 16.78 | 2 | 12.2 | 0.6 | 14.0 | 3.6 |
| 0 1 −1 | 5.2396 | 16.91 | 2 | 32.9 | 4.5 | 2.2 | 0.1 |
| 0 1 1 | 5.1623 | 17.16 | 2 | 41.9 | 7.0 | 11.8 | 2.5 |
| 0 1 −2 | 5.0516 | 17.54 | 2 | 26.9 | 2.8 | 12.7 | 2.7 |
| 0 1 2 | 4.9157 | 18.03 | 2 | 28.0 | 2.8 | 0.6 | 0.0 |
| 0 1 −3 | 4.7588 | 18.63 | 2 | 14.3 | 0.7 | 13.8 | 2.9 |
| 0 1 −4 | 4.4137 | 20.10 | 2 | 17.0 | 0.8 | 17.8 | 4.1 |
| 0 0 7 | 4.2999 | 20.64 | 2 | 17.6 | 0.8 | 14.6 | 2.6 |
| 0 1 4 | 4.2361 | 20.95 | 2 | 31.9 | 2.7 | 16.3 | 3.2 |
| 0 0 8 | 3.7624 | 23.63 | 2 | 31.1 | 2.0 | 26.8 | 6.7 |
| 0 1 −7 | 3.4078 | 26.13 | 2 | 48.7 | 4.0 | 8.0 | 0.5 |
| 0 0 9 | 3.3444 | 26.63 | 2 | 36.0 | 2.1 | 36.7 | 10.1 |
| 0 1 7 | 3.2651 | 27.29 | 2 | 37.6 | 2.1 | 13.6 | 1.3 |
| 0 1 −8 | 3.1293 | 28.50 | 2 | 38.5 | 2.1 | 2.7 | 0.0 |
| 0 0 10 | 3.0100 | 29.66 | 2 | 61.9 | 4.9 | 16.4 | 1.6 |
| 0 0 11 | 2.7363 | 32.70 | 2 | 202.9 | 42.4 | 48.9 | 12.1 |
| 1 −1 0 | 2.7075 | 33.06 | 2 | 106.1 | 11.3 | 52.1 | 13.5 |
| 1 1 −1 | 2.7074 | 33.06 | 2 | 105.6 | 11.2 | 52.7 | 13.8 |
| −1 1 1 | 2.7020 | 33.13 | 2 | 61.5 | 3.8 | 55.9 | 15.5 |
| 1 1 0 | 2.7020 | 33.13 | 2 | 62.8 | 4.0 | 55.6 | 15.3 |
| 1 −1 1 | 2.6911 | 33.27 | 2 | 15.2 | 0.2 | 34.4 | 5.8 |
| 1 1 −2 | 2.6911 | 33.27 | 2 | 17.2 | 0.3 | 33.3 | 5.5 |
| −1 1 2 | 2.6752 | 33.47 | 2 | 11.0 | 0.1 | 62.2 | 18.8 |
| 1 1 1 | 2.6752 | 33.47 | 2 | 9.8 | 0.1 | 62.7 | 19.1 |
| 1 −1 2 | 2.6542 | 33.74 | 2 | 80.5 | 6.3 | 39.0 | 7.3 |
| 1 1 −3 | 2.6542 | 33.74 | 2 | 81.4 | 6.4 | 39.3 | 7.4 |
| 0 2 0 | 2.6400 | 33.93 | 2 | 19.1 | 0.3 | 22.9 | 2.5 |
| 0 2 −1 | 2.6399 | 33.93 | 2 | 89.4 | 7.6 | 94.8 | 42.6 |
| −1 1 3 | 2.6289 | 34.08 | 2 | 70.4 | 4.7 | 59.9 | 16.9 |
| 1 1 2 | 2.6289 | 34.08 | 2 | 71.2 | 4.8 | 60.0 | 16.9 |
| 0 2 1 | 2.6199 | 34.20 | 2 | 134.6 | 16.9 | 35.5 | 5.9 |
| 0 2 −2 | 2.6198 | 34.20 | 2 | 99.5 | 9.3 | 48.9 | 11.2 |
| −1 1 4 | 2.5661 | 34.94 | 2 | 56.1 | 2.8 | 39.1 | 6.9 |
| 1 1 3 | 2.5661 | 34.94 | 2 | 56.4 | 2.8 | 38.0 | 6.5 |
| 1 −1 4 | 2.5294 | 35.46 | 2 | 65.4 | 3.7 | 39.2 | 6.7 |
| 1 1 −5 | 2.5294 | 35.46 | 2 | 66.2 | 3.8 | 38.5 | 6.5 |
| 0 2 3 | 2.5261 | 35.51 | 2 | 28.4 | 0.7 | 36.0 | 5.7 |
| 0 2 −4 | 2.5258 | 35.51 | 2 | 50.9 | 2.2 | 82.9 | 29.9 |
| 0 0 12 | 2.5083 | 35.77 | 2 | 69.2 | 4.1 | 139.9 | 84.1 |
| −1 1 5 | 2.4903 | 36.04 | 2 | 48.8 | 2.0 | 34.4 | 5.0 |
| 1 1 4 | 2.4903 | 36.04 | 2 | 49.0 | 2.0 | 35.1 | 5.2 |
| 0 1 −11 | 2.4740 | 36.28 | 2 | 53.2 | 2.3 | 2.4 | 0.0 |
| 0 2 4 | 2.4578 | 36.53 | 2 | 54.9 | 2.4 | 31.1 | 4.0 |
| 0 2 −5 | 2.4575 | 36.53 | 2 | 26.0 | 0.5 | 68.2 | 19.2 |
| 1 −1 5 | 2.4486 | 36.67 | 2 | 119.7 | 11.5 | 20.2 | 1.7 |
| 1 1 −6 | 2.4486 | 36.67 | 2 | 117.6 | 11.1 | 21.8 | 2.0 |
| −1 1 6 | 2.4054 | 37.35 | 2 | 95.3 | 7.0 | 146.2 | 84.9 |
| 1 1 5 | 2.4054 | 37.35 | 2 | 94.2 | 6.8 | 146.5 | 85.3 |
| 0 1 11 | 2.3873 | 37.65 | 2 | 52.0 | 2.0 | 13.6 | 0.7 |
| 0 2 5 | 2.3798 | 37.77 | 2 | 111.7 | 9.4 | 60.8 | 14.4 |
| 0 2 −6 | 2.3794 | 37.78 | 2 | 43.7 | 1.4 | 79.9 | 24.9 |
| 1 −1 6 | 2.3604 | 38.09 | 2 | 118.4 | 10.3 | 103.1 | 40.7 |
| 1 1 −7 | 2.3604 | 38.09 | 2 | 119.7 | 10.6 | 103.2 | 40.8 |
| 0 0 13 | 2.3154 | 38.86 | 2 | 31.6 | 0.7 | 109.5 | 44.3 |
| −1 1 7 | 2.3148 | 38.87 | 2 | 81.5 | 4.7 | 30.2 | 3.4 |
| 1 1 6 | 2.3148 | 38.87 | 2 | 82.4 | 4.8 | 29.2 | 3.2 |
| 0 1 −12 | 2.3050 | 39.05 | 2 | 65.7 | 3.0 | 12.3 | 0.6 |
| 0 2 6 | 2.2953 | 39.22 | 2 | 46.0 | 1.5 | 59.6 | 12.9 |
| 0 2 −7 | 2.2949 | 39.23 | 2 | 79.8 | 4.4 | 96.3 | 33.7 |
| 1 −1 7 | 2.2681 | 39.71 | 2 | 61.9 | 2.6 | 48.9 | 8.5 |
| 1 1 −8 | 2.2681 | 39.71 | 2 | 62.7 | 2.6 | 48.7 | 8.4 |
| 1 0 9 | 2.2352 | 40.32 | 2 | 57.5 | 2.2 | 17.0 | 1.0 |
| 1 0 −10 | 2.2351 | 40.32 | 2 | 57.1 | 2.1 | 17.2 | 1.0 |
| 0 1 12 | 2.2283 | 40.45 | 2 | 68.5 | 3.0 | 4.9 | 0.1 |
| 0 2 7 | 2.2072 | 40.85 | 2 | 73.7 | 3.4 | 69.3 | 16.2 |
| 0 2 −8 | 2.2068 | 40.86 | 2 | 55.1 | 1.9 | 33.9 | 3.9 |
| 1 −1 8 | 2.1744 | 41.50 | 2 | 70.9 | 3.1 | 6.9 | 0.2 |
| 1 1 −9 | 2.1744 | 41.50 | 2 | 71.7 | 3.1 | 6.9 | 0.2 |
| 0 0 14 | 2.1500 | 41.99 | 2 | 25.8 | 0.4 | 38.5 | 4.8 |
| 1 1 8 | 2.1280 | 42.44 | 2 | 38.6 | 0.9 | 38.8 | 4.7 |
| −1 1 9 | 2.1280 | 42.44 | 2 | 37.9 | 0.8 | 38.8 | 4.8 |
| 0 2 8 | 2.1180 | 42.65 | 2 | 90.1 | 4.7 | 45.7 | 6.5 |
| 1 −1 9 | 2.0815 | 43.44 | 2 | 51.4 | 1.5 | 56.7 | 9.7 |
| 1 1 −10 | 2.0814 | 43.44 | 2 | 50.0 | 1.4 | 56.6 | 9.7 |
| 1 1 9 | 2.0359 | 44.46 | 2 | 5.2 | 0.0 | 25.8 | 1.9 |
| −1 1 10 | 2.0359 | 44.46 | 2 | 3.9 | 0.0 | 25.7 | 1.9 |
| 0 2 9 | 2.0295 | 44.61 | 2 | 93.7 | 4.6 | 30.5 | 2.7 |
| 0 0 15 | 2.0066 | 45.15 | 2 | 23.0 | 0.3 | 62.9 | 11.2 |
| 1 −1 10 | 1.9907 | 45.53 | 2 | 68.3 | 2.3 | 22.1 | 1.4 |
| 1 1 −11 | 1.9907 | 45.53 | 2 | 68.4 | 2.3 | 21.9 | 1.3 |
| 1 1 10 | 1.9467 | 46.62 | 2 | 55.7 | 1.5 | 45.8 | 5.6 |
| −1 1 11 | 1.9467 | 46.62 | 2 | 56.4 | 1.5 | 46.5 | 5.8 |
| 0 2 10 | 1.9431 | 46.71 | 2 | 33.1 | 0.5 | 27.8 | 2.1 |
| 0 2 −11 | 1.9427 | 46.72 | 2 | 35.7 | 0.6 | 33.7 | 3.0 |
| 1 −1 11 | 1.9032 | 47.75 | 2 | 42.9 | 0.8 | 58.4 | 8.8 |
| 1 1 −12 | 1.9032 | 47.75 | 2 | 44.2 | 0.9 | 58.7 | 8.9 |
| 0 0 16 | 1.8812 | 48.34 | 2 | 36.9 | 0.6 | 29.9 | 2.3 |
| 1 1 11 | 1.8611 | 48.90 | 2 | 34.6 | 0.5 | 38.5 | 3.7 |
| −1 1 12 | 1.8611 | 48.90 | 2 | 33.7 | 0.5 | 37.3 | 3.4 |
| 0 2 11 | 1.8598 | 48.94 | 2 | 48.4 | 1.0 | 77.0 | 14.7 |
| 0 2 −12 | 1.8594 | 48.95 | 2 | 54.1 | 1.2 | 70.9 | 12.4 |
| 1 −1 12 | 1.8196 | 50.09 | 2 | 37.6 | 0.6 | 57.7 | 7.9 |
| 1 1 −13 | 1.8196 | 50.09 | 2 | 36.5 | 0.5 | 57.4 | 7.8 |
| 0 2 12 | 1.7800 | 51.28 | 2 | 88.9 | 3.0 | 36.2 | 3.0 |
| 1 1 12 | 1.7796 | 51.30 | 2 | 33.1 | 0.4 | 29.4 | 2.0 |
| −1 1 13 | 1.7796 | 51.30 | 2 | 32.7 | 0.4 | 30.3 | 2.1 |
| 0 2 −14 | 1.7039 | 53.75 | 2 | 82.5 | 2.3 | 23.0 | 1.1 |
| 1 1 13 | 1.7025 | 53.80 | 2 | 58.4 | 1.2 | 53.6 | 6.1 |
| −1 1 14 | 1.7025 | 53.80 | 2 | 58.2 | 1.1 | 53.1 | 6.0 |
| 0 2 −15 | 1.6322 | 56.32 | 2 | 45.7 | 0.6 | 34.2 | 2.3 |
| 2 0 −1 | 1.5768 | 58.49 | 2 | 232.0 | 15.1 | 169.7 | 53.4 |
| 2 0 0 | 1.5747 | 58.57 | 2 | 26.3 | 0.2 | 53.9 | 5.4 |
| 2 0 −2 | 1.5747 | 58.57 | 2 | 28.0 | 0.2 | 53.2 | 5.2 |
| 0 2 −16 | 1.5647 | 58.99 | 2 | 57.2 | 0.9 | 53.4 | 5.2 |
| −1 1 16 | 1.5615 | 59.12 | 2 | 81.4 | 1.8 | 0.6 | 0.0 |
| 1 −3 0 | 1.5379 | 60.12 | 2 | 101.3 | 2.7 | 107.2 | 20.4 |
| 1 3 −1 | 1.5378 | 60.12 | 2 | 100.4 | 2.7 | 106.9 | 20.3 |
| 1 −3 1 | 1.5368 | 60.16 | 2 | 155.5 | 6.4 | 125.0 | 27.7 |
| 1 3 −2 | 1.5368 | 60.16 | 2 | 156.3 | 6.4 | 125.4 | 27.9 |
| −1 3 1 | 1.5349 | 60.25 | 2 | 107.1 | 3.0 | 90.1 | 14.4 |
| 1 3 0 | 1.5349 | 60.25 | 2 | 108.2 | 3.1 | 90.2 | 14.4 |
| 1 −1 16 | 1.5288 | 60.51 | 2 | 121.1 | 3.8 | 36.5 | 2.3 |
| 1 1 −17 | 1.5288 | 60.51 | 2 | 119.4 | 3.7 | 35.4 | 2.2 |
| −1 3 2 | 1.5279 | 60.55 | 2 | 88.9 | 2.1 | 35.3 | 2.2 |
| 1 3 1 | 1.5279 | 60.55 | 2 | 89.2 | 2.1 | 36.1 | 2.3 |
| 0 0 20 | 1.5050 | 61.57 | 2 | 49.9 | 0.6 | 43.0 | 3.2 |
| 0 2 16 | 1.5014 | 61.74 | 2 | 86.8 | 1.9 | 52.3 | 4.7 |
| 0 2 −17 | 1.5011 | 61.75 | 2 | 56.1 | 0.8 | 35.7 | 2.2 |
| 1 1 16 | 1.4974 | 61.92 | 2 | 57.9 | 0.8 | 38.6 | 2.5 |
| −1 1 17 | 1.4974 | 61.92 | 2 | 59.9 | 0.9 | 40.1 | 2.7 |
| 1 −1 17 | 1.4667 | 63.36 | 2 | 91.4 | 2.0 | 67.6 | 7.5 |
| 1 1 −18 | 1.4667 | 63.36 | 2 | 93.7 | 2.1 | 68.8 | 7.8 |
| 0 2 17 | 1.4417 | 64.60 | 2 | 87.3 | 1.7 | 72.0 | 8.3 |
| 0 2 −18 | 1.4414 | 64.61 | 2 | 104.9 | 2.5 | 80.2 | 10.3 |
| 1 1 17 | 1.4373 | 64.81 | 2 | 129.5 | 3.8 | 127.8 | 26.0 |
| −1 1 18 | 1.4373 | 64.81 | 2 | 128.1 | 3.7 | 127.1 | 25.7 |
| 2 0 8 | 1.4262 | 65.38 | 2 | 25.1 | 0.1 | 34.9 | 1.9 |
| 2 0 −10 | 1.4262 | 65.38 | 2 | 25.2 | 0.1 | 34.2 | 1.8 |
| 1 −1 18 | 1.4086 | 66.30 | 2 | 33.5 | 0.2 | 98.6 | 15.0 |
| 1 1 −19 | 1.4086 | 66.31 | 2 | 33.0 | 0.2 | 97.7 | 14.7 |
| 0 2 18 | 1.3856 | 67.55 | 2 | 24.0 | 0.1 | 84.7 | 10.8 |
| 0 2 −19 | 1.3853 | 67.57 | 2 | 98.3 | 2.0 | 124.6 | 23.3 |
| 1 1 18 | 1.3810 | 67.81 | 2 | 72.4 | 1.1 | 78.7 | 9.3 |
| −1 1 19 | 1.3810 | 67.81 | 2 | 73.2 | 1.1 | 79.3 | 9.4 |
| 1 −3 10 | 1.3765 | 68.06 | 2 | 33.8 | 0.2 | 68.7 | 7.0 |
| 1 3 −11 | 1.3765 | 68.06 | 2 | 35.2 | 0.3 | 68.6 | 7.0 |
| 2 0 10 | 1.3662 | 68.64 | 2 | 132.5 | 3.5 | 45.8 | 3.1 |
| 2 0 −12 | 1.3662 | 68.64 | 2 | 134.2 | 3.6 | 48.6 | 3.5 |
| −1 3 10 | 1.3625 | 68.85 | 2 | 68.5 | 0.9 | 62.2 | 5.7 |
| 1 3 9 | 1.3625 | 68.85 | 2 | 68.4 | 0.9 | 62.4 | 5.7 |
| 1 −1 19 | 1.3541 | 69.34 | 2 | 43.7 | 0.4 | 95.0 | 13.1 |
| 1 1 −20 | 1.3540 | 69.35 | 2 | 42.9 | 0.4 | 95.6 | 13.3 |
| 2 −2 0 | 1.3537 | 69.36 | 2 | 56.4 | 0.6 | 90.4 | 11.8 |
| 2 2 −2 | 1.3537 | 69.36 | 2 | 58.3 | 0.7 | 90.3 | 11.8 |
| 2 −2 1 | 1.3510 | 69.52 | 2 | 65.7 | 0.8 | 47.9 | 3.3 |
| 2 2 −3 | 1.3510 | 69.53 | 2 | 66.4 | 0.9 | 48.4 | 3.4 |

## Limits

As a test, six supercells were drawn from the harmonic phonons' own distribution of displacements, with zero-point motion. This is the rms force that the harmonic constants miss in them, as a share of the whole, at the first of 100, 300 and 600 K where it passes 40%. The test's supercell is smaller than the phonons', and has harmonic constants of its own. A large share need not shift an element's mean frequency much.

| T (K) | All atoms of ordering F3-1 | N | Al | S | K | Ti |
| --- | --- | --- | --- | --- | --- | --- |
| 600 | 39% | 37% | 23% | 30% | 37% | 54% |

| T (K) | All atoms of ordering F3-4 | N | Al | S | K | Ti |
| --- | --- | --- | --- | --- | --- | --- |
| 600 | 39% | 38% | 25% | 30% | 36% | 51% |

Texture, absorption, anomalous scattering and diffuse scattering are left out. Each ordering is periodic, so lines that come only from its order would be weaker, broader or absent in a disordered sample. With the force constants interpolated between the supercell's own wave vectors, ordering F3-1 has imaginary modes down to 2.50i THz, which are left out of any sum that meets them. At q = (−2/13, −5/13, 3/13) in the conventional cell's reciprocal axes, interpolation gives 2.50i THz, and a supercell that holds that wave vector gives 2.27i THz. So the structure may distort when cold, and values that hang on the lowest modes are unsure. With the force constants interpolated between the supercell's own wave vectors, ordering F3-4 has imaginary modes down to 3.53i THz, which are left out of any sum that meets them. At q = (1/6, −3/8, −1/4) in the conventional cell's reciprocal axes, interpolation gives 3.53i THz, and a supercell that holds that wave vector gives 3.33i THz. So the structure may distort when cold, and values that hang on the lowest modes are unsure. For Ti in ordering F3-1 54% of the rms force isn't harmonic at 600 K, so that element's motion is rough from there. For Ti in ordering F3-4 51% of the rms force isn't harmonic at 600 K, so that element's motion is rough from there. No separate long-range electric term is added to the phonons, so the splitting of longitudinal from transverse optical modes is missing at Γ and rough near it.
